# Growing a film: the amorphous limit and substrates: ScTl8FeBr12Cl2, polymorph F1

The nominal charges in ScTl8FeBr12Cl2 are Sc +3, Tl +1, Fe +3, Br -1 and Cl -1.

Five copies of S1, of 96 atoms each, were melted in the learned potential at 2000 K, which is superheated and no melting point, and held there for 8 ps. Each liquid was relaxed as it stood, and also cooled from 1500 to 400 K at 34.4 K/ps and then relaxed.

To melt it, the crystal was expanded and heated in steps. The slowest element's mean square displacement in each step, as the median of the five, and then in each held liquid over its second half:
```
1200 K  0.99 Å²
1600 K  2.70 Å²
2000 K  4.12 Å²
in the liquids: 7.3 10.1 16.1 9.2 6.1 Å²
```

Energies in meV/atom at 0 K. Strongest Bragg peak (S1 has 0.53; above 0.5 not counted as a glass). Share of the nominal anions bonded to another one.
```
melt  quench   E - E(S1)  V/V(S1)  Bragg peak  paired anions
   1  at once      +56.1     1.09        0.28           0.00
   2  at once      +52.7     1.06        0.21           0.00
   3  at once      +55.9     1.09        0.19           0.00
   4  at once      +61.6     1.08        0.21           0.00
   5  at once      +71.0     1.07        0.18           0.00
   1  cooled       +46.3     1.06        0.25           0.00
   2  cooled       +44.3     1.09        0.29           0.00
   3  cooled       +38.2     1.08        0.26           0.00
   4  cooled       +34.2     1.06        0.20           0.00
   5  cooled       +52.8     1.09        0.18           0.00
at once: 5 glasses, lowest +52.7, mean +59.5, standard deviation 7.2
cooled: 5 glasses, lowest +34.2, mean +43.2, standard deviation 7.2
```

The samples are small and were cooled in picoseconds, so a real amorphous film would lie lower, and the limit is an upper bound. The standard deviation is between melts, and leaves out the error of the potential. Only lattices were compared, with nothing calculated of the interface or of reactions at it. Matches in large cells often arise by chance. The potential's own check rates its energies of these glasses as unusually uncertain.

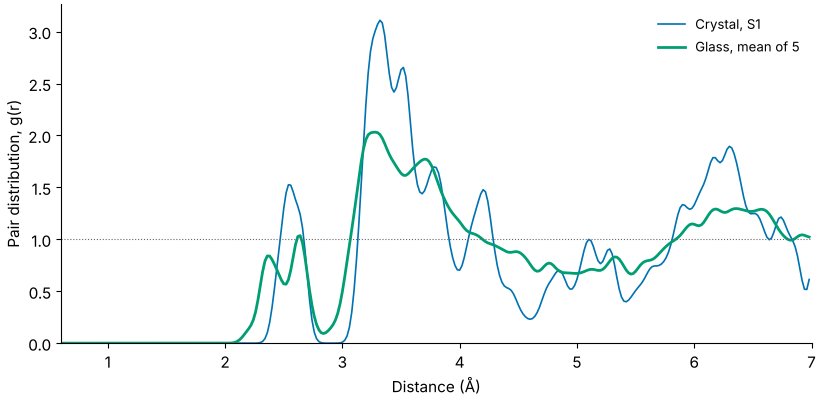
The pair distribution of all atoms in S1 and in the cooled glasses, broadened by 0.05 Å.

Each close polymorph's matches follow. Planes are indexed in the conventional cell on the first line, and a positive strain stretches the film.

```
F1: P2_1, a b c 7.105 15.820 13.346, angles 90.0 90.4 90.0, from DFT, at this ordering's positions with shared sites taken as one
substrate  face        film plane  cells, film:substrate  area (Å²)  film's strains (%)
TiO2       (1 1 0)     (0 0 1)                       1:6      114.8  +2.11 -0.02
Ge         (1 1 1)     (0 0 1)                       1:8      110.7  +1.09 -2.54
GaAs       (1 1 1)     (0 0 1)                       1:8      110.6  +1.00 -2.62
MgO        (1 1 0)     (0 0 1)                       1:9      111.5  +2.06 -2.77
substrates that match: 4 of 29
```

```
F2: P2_1/c, a b c 14.270 9.290 12.099, angles 90.0 109.5 90.0, from DFT, at this ordering's positions with shared sites taken as one
substrates that match: 0 of 29
```

```
F3: P-1, a b c 7.659 13.589 15.704, angles 69.0 89.1 89.7, from DFT, at this ordering's positions with shared sites taken as one
substrate  face        film plane  cells, film:substrate  area (Å²)  film's strains (%)
GaP        (1 1 1)     (0 0 1)                       1:8      102.5  +0.46 -1.98
Si         (1 1 1)     (0 0 1)                       1:8      102.3  +0.38 -2.07
Au         (1 1 1)     (0 0 1)                      1:14      102.1  +0.26 -2.19
MgO        (1 1 1)     (0 0 1)                      1:14      106.3  +2.30 -0.19
CaF2       (1 1 1)     (0 0 1)                       1:8      101.5  -0.02 -2.46
NdGaO3     (1 0 1)     (0 1 0)                       1:2      119.2  +0.94 -1.78
substrates that match: 6 of 29
```

```
S921: P1, a b c 8.830 9.088 9.313, angles 95.5 96.7 94.2, from DFT
substrate  face        film plane  cells, film:substrate  area (Å²)  film's strains (%)
MgF2       (1 1 0)     (0 0 1)                       1:4       78.8  +0.66 -2.23
NaCl       (0 0 1)     (0 1 -1)                      1:7      107.9  +0.32 -0.61
SrTiO3     (0 0 1)     (0 1 -1)                      1:7      106.3  -0.40 -1.32
GaP        (0 0 1)     (0 1 -1)                      1:7      103.5  -1.70 -2.61
Si         (0 0 1)     (0 1 -1)                      1:7      103.4  -1.78 -2.69
Au         (1 1 1)     (0 1 -1)                     1:15      109.3  +2.87 -1.72
substrates that match: 11 of 29, the first 6 shown
```

```
S1031: P1, a b c 8.629 9.089 9.672, angles 100.1 98.6 94.3, from DFT
substrate  face        film plane  cells, film:substrate  area (Å²)  film's strains (%)
ZnO        (0 0 0 1)   (0 1 0)                       1:9       81.4  +1.43 -2.81
CaF2       (0 0 1)     (0 1 -1)                      1:7      102.5  +1.95 -1.79
Si         (0 0 1)     (0 1 -1)                      1:7      103.4  +2.36 -1.40
GaP        (0 0 1)     (0 1 -1)                      1:7      103.5  +2.45 -1.31
Ge         (1 1 0)     (1 -1 0)                      1:5      113.0  +1.93 -2.08
GaAs       (1 1 0)     (1 -1 0)                      1:5      112.8  +1.85 -2.16
substrates that match: 8 of 29, the first 6 shown
```

```
S721: P1, a b c 7.085 9.317 11.829, angles 77.5 86.6 88.1, from DFT
substrate  face        film plane  cells, film:substrate  area (Å²)  film's strains (%)
TiO2       (1 1 0)     (0 1 1)                       1:5       95.6  +2.75 -1.81
MgF2       (1 1 0)     (0 1 -1)                      1:6      118.1  +2.18 -1.28
substrates that match: 2 of 29
```

```
S703: P-1, a b c 11.629 12.025 12.832, angles 65.1 70.6 76.5, from DFT
substrates that match: 0 of 29
```

```
S1217: P1, a b c 7.363 9.203 11.872, angles 107.2 90.1 90.1, from DFT
substrate  face        film plane  cells, film:substrate  area (Å²)  film's strains (%)
InP        (1 1 1)     (0 1 -1)                      1:6       90.0  -1.56 -2.14
Pt         (1 1 1)     (0 1 -1)                     1:14       93.6  +0.36 -0.24
MgO        (0 0 1)     (1 0 0)                      1:12      105.2  +1.94 -1.17
substrates that match: 3 of 29
```

```
S1024: P1, a b c 7.408 9.153 11.846, angles 107.1 91.6 90.8, from DFT
substrate  face        film plane  cells, film:substrate  area (Å²)  film's strains (%)
InP        (0 0 1)     (1 0 0)                       1:6      104.0  +1.90 -1.57
Pt         (1 1 1)     (0 1 -1)                     1:14       93.6  +1.79 -1.98
MgO        (0 0 1)     (1 0 0)                      1:12      105.2  +2.49 -1.00
MgF2       (1 1 0)     (1 0 -1)                      1:6      118.1  -0.22 -2.93
substrates that match: 4 of 29
```

```
S940: P1, a b c 7.151 9.309 11.879, angles 76.0 83.7 87.2, from DFT
substrate  face        film plane  cells, film:substrate  area (Å²)  film's strains (%)
TiO2       (1 1 0)     (0 1 1)                       1:5       95.6  +2.09 -0.58
SrTiO3     (1 1 0)     (1 0 0)                       1:5      107.4  +2.75 -2.60
substrates that match: 2 of 29
```

Those substrates' conventional cells, in Å, as relaxed in r²SCAN+rVV10:
```
TiO2     P4_2/mnm  4.583 4.583 2.951
Ge       Fd-3m     5.654 5.654 5.654
GaAs     F-43m     5.649 5.649 5.649
MgO      Fm-3m     4.187 4.187 4.187
GaP      F-43m     5.439 5.439 5.439
Si       Fd-3m     5.434 5.434 5.434
Au       Fm-3m     4.103 4.103 4.103
CaF2     Fm-3m     5.413 5.413 5.413
NdGaO3   Pnma      5.504 7.711 5.429
MgF2     P4_2/mnm  4.595 4.595 3.030
NaCl     Fm-3m     5.551 5.551 5.551
SrTiO3   Pm-3m     3.897 3.897 3.897
ZnO      P6_3mc    3.231 3.231 5.201
InP      F-43m     5.887 5.887 5.887
Pt       Fm-3m     3.929 3.929 3.929
```
